# Powder patterns and thermal motion: K16CaPb11Br32O4, polymorph F1

DFT here is VASP in r²SCAN+rVV10.

The nominal charges in K16CaPb11Br32O4 are K +1, Ca +2, Pb +2, Br -1 and O -2.

The phonons here are calculated in the learned interatomic potential that was used for the structure search.

A powder pattern is how a laboratory would recognise the phase. The lines' places follow from the cell by Bragg's law, λ = 2d sin θ, and their strengths from the structure factor F = Σ f·exp(−2π² g·U·g)·exp(2πi g·r), summed over the atoms. Here g is the reciprocal vector of length 1/d, r an atom's place, U its tensor of mean square displacements, and f its scattering strength. For X-rays f starts at the atomic number and falls with sin θ/λ, and for neutrons it's a fixed length, which doesn't grow with the atomic number. Both come from standard tables for neutral, natural atoms. The wavelength is set to λ = 1.5406 Å (copper Kα₁) throughout.

Polymorph F1 is an ensemble of orderings. Patterns were simulated for ordering F1-1 (P1, 64 atoms) and ordering F1-40 (P1, 64 atoms), which stand for 77% and 23% of its weight at 300 K, each for itself and for any uncalculated orderings that are assigned to it. The drawn pattern is their sum with those weights. Each is a periodic ordering, so disorder within a crystal isn't included.

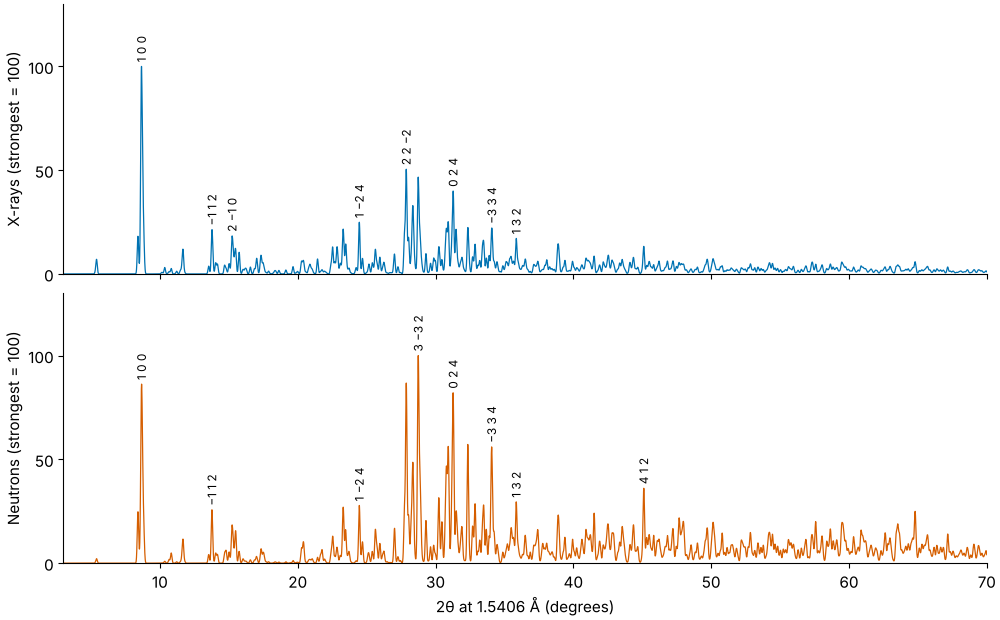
The calculated powder pattern of ordering F1-1 and ordering F1-40, added by their weights as separate crystallites, for X-rays (top) and neutrons (bottom). Lines are given a full width of 0.12°, and some strong peaks are labelled, in the conventional cell of ordering F1-1, by the reflection that adds the most at their top.

## Ordering F1-1

DFT's static cell, in P1, has a = 11.716, b = 12.006 and c = 17.185 Å, with α = 99.7°, β = 100.9° and γ = 115.5°. The thermal strain comes from the learned potential's phonons in twelve strained cells. To first order it is the elastic compliance times Σ E·γ/V, where E is a mode's energy with its zero-point part, γ its Grüneisen tensor and V the volume. At 300 K that gives 1.15%, 1.16% and 0.98% along a, b and c. The cell then has a = 11.852, b = 12.145 and c = 17.354 Å, with α = 99.8°, β = 101.0° and γ = 115.5°, which is 3.3% larger in volume. The fractional coordinates are left as DFT's.

### Thermal motion

An atom of mass m has U = Σ E·e·e*/(m·ω²), averaged over the mesh's wave vectors and summed over the branches, where E is a mode's energy with its zero-point part and e the atom's part of its eigenvector. These come from the learned potential's harmonic phonons, on a mesh of 8×8×4. A finite mesh misses a little of the longest waves' motion. At 300 K the distinct sites have the following, in Å², with B = 8π²U for the mean.

| Element and Wyckoff letter | x | y | z | Least U | Middle | Greatest | Mean U | B |
| --- | --- | --- | --- | --- | --- | --- | --- | --- |
| O a | 0.5151 | 0.5789 | 0.9649 | 0.0176 | 0.0181 | 0.0217 | 0.0191 | 1.51 |
| O a | 0.4521 | 0.4174 | 0.5689 | 0.0191 | 0.0204 | 0.1389 | 0.0595 | 4.69 |
| O a | 0.5310 | 0.5846 | 0.4737 | 0.0200 | 0.0227 | 0.0299 | 0.0242 | 1.91 |
| O a | 0.4721 | 0.4304 | 0.0762 | 0.0174 | 0.0215 | 0.0867 | 0.0419 | 3.30 |
| K a | 0.6527 | 0.1092 | 0.6169 | 0.0285 | 0.0296 | 0.0530 | 0.0370 | 2.92 |
| K a | 0.8767 | 0.7376 | 0.7366 | 0.0263 | 0.0357 | 0.0659 | 0.0427 | 3.37 |
| K a | 0.0070 | 0.1117 | 0.1316 | 0.0237 | 0.0323 | 0.0492 | 0.0351 | 2.77 |
| K a | 0.8558 | 0.4200 | 0.3675 | 0.0287 | 0.0390 | 0.0968 | 0.0548 | 4.33 |
| K a | 0.6957 | 0.9713 | 0.3228 | 0.0336 | 0.0347 | 0.0415 | 0.0366 | 2.89 |
| K a | 0.1767 | 0.8199 | 0.0202 | 0.0298 | 0.0353 | 0.0878 | 0.0510 | 4.02 |
| K a | 0.1086 | 0.2325 | 0.9495 | 0.0237 | 0.0329 | 0.0566 | 0.0377 | 2.98 |
| K a | 0.0297 | 0.5085 | 0.6368 | 0.0260 | 0.0361 | 0.0671 | 0.0430 | 3.40 |
| K a | 0.6414 | 0.1019 | 0.1104 | 0.0295 | 0.0441 | 0.0444 | 0.0393 | 3.11 |
| K a | 0.3306 | 0.5651 | 0.3409 | 0.0239 | 0.0305 | 0.0434 | 0.0326 | 2.57 |
| K a | 0.8800 | 0.7370 | 0.2321 | 0.0234 | 0.0372 | 0.0531 | 0.0379 | 2.99 |
| K a | 0.9970 | 0.0981 | 0.6251 | 0.0270 | 0.0314 | 0.0557 | 0.0380 | 3.00 |
| K a | 0.8604 | 0.4193 | 0.8655 | 0.0265 | 0.0421 | 0.0960 | 0.0549 | 4.33 |
| K a | 0.7075 | 0.9971 | 0.8283 | 0.0282 | 0.0329 | 0.0463 | 0.0358 | 2.82 |
| K a | 0.1801 | 0.8207 | 0.5216 | 0.0307 | 0.0378 | 0.0764 | 0.0483 | 3.82 |
| K a | 0.0313 | 0.5142 | 0.1309 | 0.0261 | 0.0322 | 0.0482 | 0.0355 | 2.80 |
| Ca a | 0.6994 | 0.7476 | 0.9675 | 0.0172 | 0.0206 | 0.0228 | 0.0202 | 1.59 |
| Br a | 0.7301 | 0.8728 | 0.6491 | 0.0208 | 0.0292 | 0.0336 | 0.0279 | 2.20 |
| Br a | 0.1106 | 0.6905 | 0.3221 | 0.0243 | 0.0377 | 0.0464 | 0.0362 | 2.86 |
| Br a | 0.9374 | 0.2171 | 0.2881 | 0.0235 | 0.0437 | 0.0499 | 0.0390 | 3.08 |
| Br a | 0.3701 | 0.1136 | 0.0219 | 0.0281 | 0.0410 | 0.0571 | 0.0421 | 3.32 |
| Br a | 0.3617 | 0.7950 | 0.1974 | 0.0191 | 0.0494 | 0.1109 | 0.0598 | 4.72 |
| Br a | 0.1832 | 0.5332 | 0.9749 | 0.0230 | 0.0246 | 0.0319 | 0.0265 | 2.09 |
| Br a | 0.8600 | 0.2174 | 0.4989 | 0.0254 | 0.0311 | 0.0441 | 0.0335 | 2.65 |
| Br a | 0.1301 | 0.9426 | 0.6889 | 0.0255 | 0.0411 | 0.0501 | 0.0389 | 3.07 |
| Br a | 0.5102 | 0.8540 | 0.9368 | 0.0220 | 0.0267 | 0.0422 | 0.0303 | 2.39 |
| Br a | 0.6067 | 0.6303 | 0.2845 | 0.0220 | 0.0272 | 0.0547 | 0.0346 | 2.74 |
| Br a | 0.7446 | 0.4127 | 0.1759 | 0.0246 | 0.0319 | 0.0596 | 0.0387 | 3.06 |
| Br a | 0.3003 | 0.2798 | 0.8374 | 0.0214 | 0.0318 | 0.0361 | 0.0298 | 2.35 |
| Br a | 0.5623 | 0.1587 | 0.2911 | 0.0305 | 0.0333 | 0.0603 | 0.0414 | 3.27 |
| Br a | 0.5601 | 0.1662 | 0.7933 | 0.0276 | 0.0348 | 0.0690 | 0.0438 | 3.46 |
| Br a | 0.2278 | 0.3921 | 0.1530 | 0.0207 | 0.0281 | 0.0325 | 0.0271 | 2.14 |
| Br a | 0.8700 | 0.6306 | 0.5206 | 0.0244 | 0.0319 | 0.0485 | 0.0350 | 2.76 |
| Br a | 0.7369 | 0.8734 | 0.1365 | 0.0194 | 0.0263 | 0.0306 | 0.0254 | 2.01 |
| Br a | 0.1099 | 0.6937 | 0.8237 | 0.0263 | 0.0362 | 0.0557 | 0.0394 | 3.11 |
| Br a | 0.9313 | 0.2258 | 0.7724 | 0.0259 | 0.0344 | 0.0602 | 0.0401 | 3.17 |
| Br a | 0.9317 | 0.9277 | 0.9327 | 0.0197 | 0.0351 | 0.0408 | 0.0319 | 2.52 |
| Br a | 0.9801 | 0.9594 | 0.4177 | 0.0257 | 0.0433 | 0.0536 | 0.0409 | 3.23 |
| Br a | 0.1692 | 0.5270 | 0.4775 | 0.0246 | 0.0294 | 0.0328 | 0.0289 | 2.28 |
| Br a | 0.8508 | 0.2243 | 0.0066 | 0.0261 | 0.0317 | 0.0485 | 0.0354 | 2.80 |
| Br a | 0.1283 | 0.9392 | 0.1836 | 0.0245 | 0.0397 | 0.0482 | 0.0375 | 2.96 |
| Br a | 0.5055 | 0.8688 | 0.4431 | 0.0264 | 0.0268 | 0.0475 | 0.0335 | 2.65 |
| Br a | 0.5958 | 0.6211 | 0.7880 | 0.0194 | 0.0260 | 0.0654 | 0.0369 | 2.92 |
| Br a | 0.7386 | 0.4184 | 0.6719 | 0.0278 | 0.0349 | 0.0712 | 0.0446 | 3.52 |
| Br a | 0.2940 | 0.2675 | 0.3432 | 0.0270 | 0.0306 | 0.0488 | 0.0355 | 2.80 |
| Br a | 0.3640 | 0.7968 | 0.6957 | 0.0185 | 0.0548 | 0.1448 | 0.0727 | 5.74 |
| Br a | 0.3798 | 0.1085 | 0.5241 | 0.0307 | 0.0381 | 0.0485 | 0.0391 | 3.09 |
| Br a | 0.2195 | 0.3823 | 0.6523 | 0.0207 | 0.0321 | 0.0485 | 0.0338 | 2.67 |
| Br a | 0.8565 | 0.6241 | 0.0174 | 0.0216 | 0.0284 | 0.0409 | 0.0303 | 2.39 |
| Pb a | 0.4645 | 0.3356 | 0.1749 | 0.0178 | 0.0280 | 0.0354 | 0.0270 | 2.14 |
| Pb a | 0.5484 | 0.3994 | 0.9729 | 0.0167 | 0.0230 | 0.0306 | 0.0234 | 1.85 |
| Pb a | 0.6991 | 0.7567 | 0.4707 | 0.0193 | 0.0226 | 0.0276 | 0.0231 | 1.83 |
| Pb a | 0.4554 | 0.6086 | 0.0885 | 0.0160 | 0.0196 | 0.0258 | 0.0205 | 1.62 |
| Pb a | 0.3253 | 0.9575 | 0.3209 | 0.0207 | 0.0265 | 0.0343 | 0.0272 | 2.14 |
| Pb a | 0.3503 | 0.5503 | 0.8551 | 0.0174 | 0.0246 | 0.0303 | 0.0241 | 1.90 |
| Pb a | 0.4541 | 0.3242 | 0.6686 | 0.0194 | 0.0254 | 0.0463 | 0.0304 | 2.40 |
| Pb a | 0.5493 | 0.4026 | 0.4736 | 0.0164 | 0.0275 | 0.0336 | 0.0258 | 2.04 |
| Pb a | 0.4503 | 0.6038 | 0.5844 | 0.0164 | 0.0200 | 0.0326 | 0.0230 | 1.82 |
| Pb a | 0.3283 | 0.9530 | 0.8193 | 0.0204 | 0.0261 | 0.0360 | 0.0275 | 2.17 |
| Pb a | 0.1063 | 0.2448 | 0.4458 | 0.0230 | 0.0255 | 0.0466 | 0.0317 | 2.50 |

| T (K) | Mean U of O | Mean U of K | Mean U of Ca | Mean U of Br | Mean U of Pb |
| --- | --- | --- | --- | --- | --- |
| 0 | 0.0047 | 0.0052 | 0.0030 | 0.0035 | 0.0018 |
| 100 | 0.0136 | 0.0146 | 0.0075 | 0.0128 | 0.0088 |
| 200 | 0.0247 | 0.0278 | 0.0137 | 0.0249 | 0.0173 |
| 300 | 0.0362 | 0.0413 | 0.0202 | 0.0372 | 0.0258 |
| 400 | 0.0478 | 0.0548 | 0.0267 | 0.0495 | 0.0344 |
| 600 | 0.0712 | 0.0820 | 0.0399 | 0.0742 | 0.0515 |
| 900 | 0.1064 | 0.1229 | 0.0597 | 0.1112 | 0.0772 |

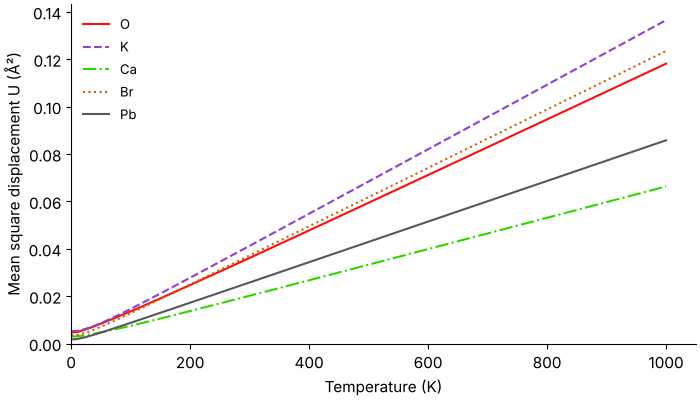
The harmonic mean square displacement along one direction in ordering F1-1, averaged over directions and over each element's atoms. What remains at 0 K is zero-point motion.

### The strongest X-ray line, worked through

For 1 0 0, d = 10.2161 Å, so 2θ = 8.65° and sin θ/λ = 0.0489 per Å. Each element's sum is over its atoms in the calculated cell of 64, and holds their phases and thermal factors.

| Element | f (electrons) | Sum, real part | Imaginary part |
| --- | --- | --- | --- |
| O | 7.81 | −3.870 | 0.174 |
| K | 18.23 | 5.971 | −2.715 |
| Ca | 19.12 | −0.311 | −0.947 |
| Br | 34.32 | 1.337 | 0.856 |
| Pb | 80.81 | −6.767 | 2.718 |

Adding f times each sum gives |F| = 465.6 electrons. The line's strength is |F|² times the number of equivalent reflections, 2, times the Lorentz and polarisation factor (1 + cos²2θ)/(sin²θ·cos θ) = 348.8. Neutrons have the same form without the factor 1 + cos²2θ.

### Lines

From 2θ = 3.1° to 70°, 635 distinct reflections reach 1% of the strongest for X-rays or for neutrons. These are the 150 strongest. Reflections that overlap are listed apart.

| h k l | d (Å) | 2θ (°) | Equivalents | X-ray F (electrons) | X-ray strength (strongest = 100) | Neutron F (fm) | Neutron strength (strongest = 100) |
| --- | --- | --- | --- | --- | --- | --- | --- |
| 0 0 1 | 16.3370 | 5.41 | 2 | 84.6 | 8.5 | 6.8 | 2.6 |
| 0 1 0 | 10.5097 | 8.41 | 2 | 215.0 | 22.6 | 36.3 | 30.6 |
| 1 0 0 | 10.2161 | 8.65 | 2 | 465.6 | 100.0 | 59.4 | 77.5 |
| 1 −1 0 | 10.1429 | 8.71 | 2 | 275.0 | 34.4 | 44.1 | 42.1 |
| 0 0 2 | 8.1685 | 10.82 | 2 | 105.5 | 3.3 | 20.8 | 6.1 |
| 0 1 −2 | 7.5745 | 11.67 | 2 | 205.9 | 10.7 | 26.8 | 8.7 |
| −1 1 2 | 6.4251 | 13.77 | 2 | 359.3 | 23.2 | 58.9 | 30.4 |
| 1 1 −1 | 6.3961 | 13.83 | 2 | 190.4 | 6.5 | 19.5 | 3.3 |
| 1 −1 2 | 6.3006 | 14.04 | 2 | 192.4 | 6.4 | 26.4 | 5.9 |
| 1 1 0 | 6.0248 | 14.69 | 2 | 178.1 | 5.0 | 27.2 | 5.7 |
| 1 −2 0 | 5.9798 | 14.80 | 2 | 137.9 | 3.0 | 30.5 | 7.0 |
| 2 −1 0 | 5.8173 | 15.22 | 2 | 300.9 | 13.3 | 46.8 | 15.7 |
| 0 1 2 | 5.7118 | 15.50 | 2 | 293.9 | 12.2 | 50.3 | 17.5 |
| 1 0 2 | 5.6199 | 15.76 | 2 | 267.8 | 9.8 | 26.7 | 4.8 |
| 2 0 0 | 5.1081 | 17.35 | 2 | 217.5 | 5.3 | 32.5 | 5.9 |
| −2 2 2 | 4.3478 | 20.41 | 2 | 267.4 | 5.7 | 50.7 | 10.4 |
| 1 2 −2 | 4.1417 | 21.44 | 2 | 346.7 | 8.7 | 29.8 | 3.3 |
| 1 1 −4 | 4.0795 | 21.77 | 2 | 154.4 | 1.7 | 40.0 | 5.7 |
| 1 −3 0 | 3.9430 | 22.53 | 2 | 483.5 | 15.3 | 49.9 | 8.3 |
| 0 2 2 | 3.9398 | 22.55 | 2 | 81.8 | 0.4 | 47.5 | 7.5 |
| 2 −3 0 | 3.8831 | 22.88 | 2 | 356.4 | 8.1 | 32.2 | 3.3 |
| 3 −1 0 | 3.8196 | 23.27 | 2 | 270.0 | 4.5 | 45.6 | 6.5 |
| −1 1 4 | 3.8152 | 23.30 | 2 | 520.9 | 16.6 | 73.7 | 17.0 |
| −3 1 2 | 3.8109 | 23.32 | 2 | 56.4 | 0.2 | 53.5 | 8.9 |
| 0 2 −4 | 3.7873 | 23.47 | 2 | 406.9 | 10.0 | 73.2 | 16.5 |
| 2 0 −4 | 3.7824 | 23.50 | 2 | 360.7 | 7.8 | 32.3 | 3.2 |
| 1 −2 4 | 3.6355 | 24.47 | 2 | 704.7 | 27.4 | 98.1 | 27.4 |
| 1 2 −4 | 3.4723 | 25.63 | 2 | 531.1 | 14.1 | 86.4 | 19.4 |
| 1 0 4 | 3.4561 | 25.76 | 2 | 321.8 | 5.1 | 54.0 | 7.5 |
| −2 3 2 | 3.3913 | 26.26 | 2 | 342.5 | 5.6 | 49.5 | 6.1 |
| 3 −2 2 | 3.2968 | 27.02 | 2 | 477.7 | 10.2 | 87.2 | 17.8 |
| −2 2 4 | 3.2125 | 27.75 | 2 | 711.9 | 21.4 | 114.3 | 29.2 |
| 2 2 −2 | 3.1981 | 27.88 | 2 | 1176.2 | 57.9 | 212.5 | 100.0 |
| 3 −1 2 | 3.1911 | 27.94 | 2 | 272.4 | 3.1 | 64.2 | 9.1 |
| 1 −3 4 | 3.1816 | 28.02 | 2 | 499.1 | 10.3 | 63.8 | 8.9 |
| 1 2 2 | 3.1794 | 28.04 | 2 | 330.9 | 4.5 | 72.9 | 11.6 |
| −3 1 4 | 3.1759 | 28.07 | 2 | 443.2 | 8.1 | 57.7 | 7.3 |
| −1 2 4 | 3.1596 | 28.22 | 2 | 403.2 | 6.6 | 91.7 | 18.2 |
| 2 −2 4 | 3.1503 | 28.31 | 2 | 521.6 | 11.0 | 74.1 | 11.8 |
| 2 1 2 | 3.1467 | 28.34 | 2 | 315.6 | 4.0 | 72.4 | 11.3 |
| −3 3 2 | 3.1463 | 28.34 | 2 | 381.2 | 5.9 | 48.7 | 5.1 |
| 0 3 −4 | 3.1347 | 28.45 | 2 | 432.6 | 7.5 | 54.9 | 6.4 |
| 3 0 −4 | 3.1066 | 28.71 | 2 | 740.0 | 21.5 | 137.4 | 39.6 |
| 3 −3 2 | 3.1021 | 28.76 | 2 | 950.1 | 35.4 | 195.8 | 80.0 |
| 2 −1 4 | 3.0912 | 28.86 | 2 | 678.9 | 17.9 | 136.4 | 38.6 |
| 2 −4 0 | 2.9899 | 29.86 | 2 | 495.7 | 8.9 | 72.0 | 10.1 |
| −3 2 4 | 2.9777 | 29.99 | 2 | 432.7 | 6.7 | 43.7 | 3.7 |
| 1 −4 2 | 2.9563 | 30.21 | 2 | 276.3 | 2.7 | 63.6 | 7.7 |
| 2 −4 2 | 2.9540 | 30.23 | 2 | 521.7 | 9.6 | 115.8 | 25.5 |
| 0 3 2 | 2.9323 | 30.46 | 2 | 403.8 | 5.6 | 96.2 | 17.3 |
| 4 −2 0 | 2.9087 | 30.71 | 2 | 497.9 | 8.4 | 98.5 | 17.9 |
| 1 −4 0 | 2.9015 | 30.79 | 2 | 801.6 | 21.7 | 161.2 | 47.7 |
| −4 1 2 | 2.8877 | 30.94 | 2 | 757.2 | 19.2 | 155.3 | 43.9 |
| 3 1 0 | 2.8626 | 31.22 | 2 | 562.8 | 10.4 | 108.6 | 21.1 |
| 3 0 2 | 2.8571 | 31.28 | 2 | 683.1 | 15.3 | 137.5 | 33.7 |
| 0 2 4 | 2.8559 | 31.30 | 2 | 906.1 | 26.8 | 168.4 | 50.5 |
| 1 3 −4 | 2.8409 | 31.46 | 2 | 596.9 | 11.5 | 75.7 | 10.1 |
| 3 −4 0 | 2.8385 | 31.49 | 2 | 590.3 | 11.2 | 82.9 | 12.1 |
| 2 0 4 | 2.8099 | 31.82 | 2 | 353.1 | 3.9 | 64.1 | 7.1 |
| 2 0 −6 | 2.7667 | 32.33 | 2 | 827.3 | 20.8 | 187.7 | 59.0 |
| 0 4 −2 | 2.7379 | 32.68 | 2 | 546.9 | 8.9 | 108.7 | 19.4 |
| 0 0 6 | 2.7228 | 32.87 | 2 | 739.3 | 16.1 | 143.5 | 33.5 |
| 2 1 −6 | 2.6949 | 33.22 | 2 | 255.2 | 1.9 | 64.4 | 6.6 |
| −2 4 2 | 2.6812 | 33.39 | 2 | 461.4 | 6.0 | 59.8 | 5.6 |
| 4 0 −2 | 2.6735 | 33.49 | 2 | 568.0 | 9.1 | 94.7 | 14.1 |
| 1 −4 4 | 2.6723 | 33.51 | 2 | 507.2 | 7.2 | 102.8 | 16.6 |
| −1 1 6 | 2.6430 | 33.89 | 2 | 506.2 | 7.0 | 86.0 | 11.3 |
| −3 4 2 | 2.6328 | 34.02 | 2 | 215.0 | 1.3 | 70.9 | 7.7 |
| −3 3 4 | 2.6304 | 34.06 | 2 | 697.8 | 13.2 | 162.8 | 40.3 |
| 3 −2 4 | 2.6259 | 34.12 | 2 | 709.3 | 13.6 | 122.0 | 22.6 |
| 1 −1 6 | 2.6166 | 34.24 | 2 | 384.0 | 4.0 | 95.3 | 13.7 |
| 4 −3 2 | 2.5705 | 34.87 | 2 | 414.0 | 4.4 | 66.1 | 6.4 |
| 2 3 −2 | 2.5461 | 35.22 | 2 | 435.3 | 4.8 | 80.1 | 9.2 |
| 4 −4 0 | 2.5357 | 35.37 | 2 | 546.0 | 7.5 | 75.9 | 8.2 |
| 4 0 −4 | 2.5278 | 35.48 | 2 | 346.4 | 3.0 | 73.2 | 7.6 |
| 3 −1 4 | 2.5171 | 35.64 | 2 | 410.0 | 4.1 | 75.5 | 8.0 |
| −3 1 6 | 2.5046 | 35.82 | 2 | 397.8 | 3.9 | 64.4 | 5.8 |
| 1 3 2 | 2.5022 | 35.86 | 2 | 771.0 | 14.4 | 135.9 | 25.5 |
| 2 3 −4 | 2.4603 | 36.49 | 2 | 502.3 | 5.9 | 93.4 | 11.7 |
| 1 0 6 | 2.4563 | 36.55 | 2 | 367.8 | 3.2 | 66.5 | 5.9 |
| −4 3 4 | 2.4206 | 37.11 | 2 | 387.7 | 3.4 | 71.1 | 6.6 |
| 4 −4 2 | 2.4081 | 37.31 | 2 | 354.2 | 2.8 | 79.9 | 8.2 |
| 3 1 −6 | 2.4026 | 37.40 | 2 | 348.7 | 2.7 | 86.7 | 9.6 |
| 2 −2 6 | 2.3792 | 37.78 | 2 | 297.0 | 1.9 | 87.9 | 9.7 |
| −5 2 2 | 2.3614 | 38.08 | 2 | 546.0 | 6.3 | 78.6 | 7.7 |
| 0 4 2 | 2.3169 | 38.84 | 2 | 450.1 | 4.1 | 69.2 | 5.7 |
| 5 −2 0 | 2.3150 | 38.87 | 2 | 596.3 | 7.2 | 99.8 | 11.9 |
| 2 −1 6 | 2.3115 | 38.93 | 2 | 654.2 | 8.7 | 114.7 | 15.7 |
| 1 −5 0 | 2.2861 | 39.38 | 2 | 523.7 | 5.4 | 100.2 | 11.7 |
| 4 0 2 | 2.2549 | 39.95 | 2 | 491.8 | 4.6 | 89.8 | 9.2 |
| 1 −5 4 | 2.2396 | 40.24 | 2 | 422.9 | 3.4 | 87.9 | 8.7 |
| 4 0 −6 | 2.2192 | 40.62 | 2 | 422.6 | 3.3 | 99.7 | 11.0 |
| −3 5 2 | 2.2054 | 40.89 | 2 | 549.5 | 5.5 | 110.2 | 13.2 |
| −5 1 4 | 2.2020 | 40.95 | 2 | 451.5 | 3.7 | 74.7 | 6.1 |
| −4 4 4 | 2.1739 | 41.51 | 2 | 555.0 | 5.4 | 128.2 | 17.5 |
| 4 −5 2 | 2.1736 | 41.51 | 2 | 448.2 | 3.5 | 93.0 | 9.2 |
| 3 −5 4 | 2.1554 | 41.88 | 2 | 379.1 | 2.5 | 75.8 | 6.0 |
| 1 0 −8 | 2.1272 | 42.46 | 2 | 463.3 | 3.6 | 94.9 | 9.2 |
| 3 3 −2 | 2.1233 | 42.54 | 2 | 560.2 | 5.2 | 95.1 | 9.2 |
| 1 4 −6 | 2.1112 | 42.80 | 2 | 549.5 | 5.0 | 104.4 | 11.0 |
| 3 2 2 | 2.1062 | 42.91 | 2 | 495.8 | 4.0 | 98.4 | 9.7 |
| 1 3 4 | 2.0779 | 43.52 | 2 | 614.7 | 6.0 | 117.6 | 13.5 |
| 2 4 −4 | 2.0709 | 43.67 | 2 | 338.7 | 1.8 | 92.2 | 8.3 |
| 5 0 0 | 2.0432 | 44.30 | 2 | 395.6 | 2.4 | 84.5 | 6.8 |
| 2 2 −8 | 2.0398 | 44.38 | 2 | 599.3 | 5.4 | 112.4 | 11.9 |
| 3 −4 6 | 2.0265 | 44.68 | 2 | 404.9 | 2.4 | 81.6 | 6.2 |
| 4 1 2 | 2.0081 | 45.11 | 2 | 686.1 | 6.9 | 142.8 | 18.7 |
| −5 4 4 | 2.0081 | 45.11 | 2 | 435.9 | 2.8 | 94.4 | 8.2 |
| 1 3 −8 | 2.0004 | 45.30 | 2 | 293.7 | 1.2 | 88.0 | 7.1 |
| 3 1 −8 | 1.9990 | 45.33 | 2 | 465.5 | 3.1 | 92.1 | 7.7 |
| −5 5 2 | 1.9781 | 45.84 | 2 | 538.7 | 4.1 | 117.2 | 12.3 |
| −6 3 2 | 1.9680 | 46.09 | 2 | 266.8 | 1.0 | 81.7 | 5.9 |
| −6 2 2 | 1.9619 | 46.24 | 2 | 470.9 | 3.1 | 83.1 | 6.1 |
| 2 −6 4 | 1.9379 | 46.84 | 2 | 466.7 | 2.9 | 95.5 | 7.8 |
| 4 0 4 | 1.9245 | 47.19 | 2 | 417.8 | 2.3 | 100.8 | 8.6 |
| −4 5 4 | 1.9222 | 47.25 | 2 | 599.8 | 4.7 | 117.1 | 11.6 |
| 0 1 8 | 1.9059 | 47.68 | 2 | 426.1 | 2.3 | 91.4 | 7.0 |
| 1 −6 4 | 1.9006 | 47.82 | 2 | 485.2 | 3.0 | 101.7 | 8.6 |
| 3 −5 6 | 1.8952 | 47.96 | 2 | 346.1 | 1.5 | 93.9 | 7.3 |
| 0 4 −8 | 1.8936 | 48.01 | 2 | 379.4 | 1.8 | 110.0 | 10.0 |
| 5 0 2 | 1.8570 | 49.02 | 2 | 458.1 | 2.5 | 96.2 | 7.4 |
| 4 −4 6 | 1.8374 | 49.57 | 2 | 424.6 | 2.1 | 92.2 | 6.6 |
| 4 1 −8 | 1.8323 | 49.72 | 2 | 538.0 | 3.4 | 105.5 | 8.7 |
| 2 −4 8 | 1.8178 | 50.14 | 2 | 575.0 | 3.8 | 119.1 | 10.9 |
| 6 −5 0 | 1.8142 | 50.25 | 2 | 454.8 | 2.4 | 95.8 | 7.0 |
| 2 4 2 | 1.7957 | 50.80 | 2 | 598.7 | 4.0 | 149.2 | 16.7 |
| 6 0 −2 | 1.7751 | 51.44 | 2 | 404.2 | 1.8 | 94.6 | 6.6 |
| 6 −2 2 | 1.7719 | 51.54 | 2 | 362.3 | 1.4 | 96.9 | 6.9 |
| 1 1 −10 | 1.7311 | 52.84 | 2 | 544.7 | 3.0 | 112.9 | 9.0 |
| 5 −6 4 | 1.6913 | 54.19 | 2 | 466.2 | 2.1 | 104.9 | 7.4 |
| 0 1 −10 | 1.6887 | 54.28 | 2 | 543.3 | 2.8 | 113.9 | 8.7 |
| 3 −7 4 | 1.6840 | 54.44 | 2 | 536.8 | 2.7 | 109.0 | 8.0 |
| 2 −7 4 | 1.6833 | 54.47 | 2 | 512.8 | 2.5 | 94.8 | 6.0 |
| −1 3 8 | 1.6782 | 54.65 | 2 | 462.5 | 2.0 | 99.5 | 6.6 |
| 1 −7 0 | 1.5996 | 57.57 | 2 | 489.9 | 2.0 | 141.1 | 12.2 |
| 4 4 −4 | 1.5990 | 57.60 | 2 | 575.0 | 2.8 | 130.3 | 10.4 |
| −1 5 6 | 1.5731 | 58.64 | 2 | 472.0 | 1.8 | 117.7 | 8.3 |
| 6 0 −8 | 1.5533 | 59.46 | 2 | 513.4 | 2.1 | 134.5 | 10.6 |
| 6 −6 4 | 1.5510 | 59.56 | 2 | 489.3 | 1.9 | 131.1 | 10.0 |
| 4 −2 8 | 1.5456 | 59.79 | 2 | 407.1 | 1.3 | 99.9 | 5.8 |
| 6 −7 2 | 1.5332 | 60.32 | 2 | 487.8 | 1.8 | 111.3 | 7.1 |
| 2 6 −2 | 1.5208 | 60.86 | 2 | 524.2 | 2.0 | 136.8 | 10.6 |
| −4 6 6 | 1.5179 | 60.99 | 2 | 437.4 | 1.4 | 114.1 | 7.3 |
| 6 2 −6 | 1.4815 | 62.66 | 2 | 490.0 | 1.7 | 130.3 | 9.2 |
| −3 5 8 | 1.4653 | 63.43 | 2 | 548.8 | 2.0 | 128.8 | 8.8 |
| 6 −5 6 | 1.4629 | 63.54 | 2 | 727.0 | 3.6 | 176.0 | 16.4 |
| −8 2 4 | 1.4439 | 64.48 | 2 | 432.1 | 1.2 | 115.7 | 6.9 |
| −5 3 10 | 1.4377 | 64.79 | 2 | 543.4 | 1.9 | 124.5 | 8.0 |
| 3 −2 10 | 1.4375 | 64.81 | 2 | 514.2 | 1.7 | 136.9 | 9.6 |
| 3 5 2 | 1.3926 | 67.16 | 2 | 485.6 | 1.4 | 115.7 | 6.5 |

## Ordering F1-40

DFT's static cell, in P1, has a = 11.637, b = 11.855 and c = 17.294 Å, with α = 97.8°, β = 102.2° and γ = 115.9°. The thermal strain comes from the learned potential's phonons in twelve strained cells. To first order it is the elastic compliance times Σ E·γ/V, where E is a mode's energy with its zero-point part, γ its Grüneisen tensor and V the volume. At 300 K that gives 0.83%, 0.59% and 1.46% along a, b and c. The cell then has a = 11.734, b = 11.925 and c = 17.546 Å, with α = 98.0°, β = 101.9° and γ = 115.7°, which is 3.2% larger in volume. The fractional coordinates are left as DFT's.

### Thermal motion

An atom of mass m has U = Σ E·e·e*/(m·ω²), averaged over the mesh's wave vectors and summed over the branches, where E is a mode's energy with its zero-point part and e the atom's part of its eigenvector. These come from the learned potential's harmonic phonons, on a mesh of 8×8×4. A finite mesh misses a little of the longest waves' motion. At 300 K the distinct sites have the following, in Å², with B = 8π²U for the mean.

| Element and Wyckoff letter | x | y | z | Least U | Middle | Greatest | Mean U | B |
| --- | --- | --- | --- | --- | --- | --- | --- | --- |
| O a | 0.5292 | 0.5937 | 0.9798 | 0.0180 | 0.0198 | 0.0254 | 0.0211 | 1.66 |
| O a | 0.4266 | 0.4093 | 0.5668 | 0.0167 | 0.0174 | 0.0332 | 0.0224 | 1.77 |
| Pb a | 0.4458 | 0.3200 | 0.1694 | 0.0176 | 0.0205 | 0.0348 | 0.0243 | 1.92 |
| Pb a | 0.5369 | 0.4020 | 0.9764 | 0.0142 | 0.0183 | 0.0247 | 0.0190 | 1.50 |
| Pb a | 0.7063 | 0.7666 | 0.4708 | 0.0180 | 0.0227 | 0.0249 | 0.0219 | 1.73 |
| Pb a | 0.4477 | 0.6089 | 0.0871 | 0.0144 | 0.0191 | 0.0292 | 0.0209 | 1.65 |
| Pb a | 0.3344 | 0.9694 | 0.3150 | 0.0215 | 0.0248 | 0.0308 | 0.0257 | 2.03 |
| K a | 0.6269 | 0.0866 | 0.6210 | 0.0222 | 0.0340 | 0.0446 | 0.0336 | 2.65 |
| K a | 0.3231 | 0.5567 | 0.8462 | 0.0214 | 0.0260 | 0.0386 | 0.0287 | 2.26 |
| K a | 0.8782 | 0.7253 | 0.7166 | 0.0194 | 0.0332 | 0.0454 | 0.0327 | 2.58 |
| Pb a | 0.0237 | 0.1341 | 0.1828 | 0.0225 | 0.0246 | 0.0359 | 0.0277 | 2.18 |
| K a | 0.8613 | 0.4681 | 0.3507 | 0.0246 | 0.0313 | 0.0702 | 0.0420 | 3.32 |
| K a | 0.7171 | 0.9881 | 0.3355 | 0.0283 | 0.0313 | 0.0565 | 0.0387 | 3.06 |
| K a | 0.1677 | 0.8158 | 0.9959 | 0.0227 | 0.0386 | 0.0587 | 0.0400 | 3.16 |
| K a | 0.1384 | 0.2337 | 0.9719 | 0.0229 | 0.0274 | 0.0456 | 0.0320 | 2.52 |
| K a | 0.9961 | 0.4672 | 0.6131 | 0.0187 | 0.0314 | 0.0480 | 0.0327 | 2.58 |
| Br a | 0.7568 | 0.8939 | 0.6522 | 0.0203 | 0.0212 | 0.0285 | 0.0233 | 1.84 |
| Br a | 0.1170 | 0.6783 | 0.2992 | 0.0207 | 0.0268 | 0.0361 | 0.0279 | 2.20 |
| Br a | 0.9271 | 0.2436 | 0.2924 | 0.0296 | 0.0405 | 0.0606 | 0.0436 | 3.44 |
| Br a | 0.3738 | 0.1104 | 0.0167 | 0.0212 | 0.0293 | 0.0490 | 0.0332 | 2.62 |
| Br a | 0.4059 | 0.8457 | 0.1945 | 0.0177 | 0.0457 | 0.0809 | 0.0481 | 3.80 |
| Br a | 0.1686 | 0.5332 | 0.9832 | 0.0241 | 0.0253 | 0.0322 | 0.0272 | 2.15 |
| Br a | 0.8718 | 0.1487 | 0.5353 | 0.0210 | 0.0265 | 0.0440 | 0.0305 | 2.41 |
| Br a | 0.1326 | 0.9650 | 0.6595 | 0.0200 | 0.0263 | 0.0606 | 0.0356 | 2.81 |
| Br a | 0.4906 | 0.8695 | 0.9319 | 0.0243 | 0.0264 | 0.0412 | 0.0306 | 2.42 |
| Br a | 0.6080 | 0.6000 | 0.2895 | 0.0235 | 0.0297 | 0.1090 | 0.0541 | 4.27 |
| Br a | 0.7221 | 0.4017 | 0.1551 | 0.0192 | 0.0307 | 0.0340 | 0.0280 | 2.21 |
| Br a | 0.2814 | 0.2497 | 0.8350 | 0.0173 | 0.0281 | 0.0369 | 0.0275 | 2.17 |
| Br a | 0.5887 | 0.1940 | 0.3196 | 0.0224 | 0.0307 | 0.0611 | 0.0381 | 3.00 |
| Br a | 0.5876 | 0.1946 | 0.8213 | 0.0212 | 0.0304 | 0.0649 | 0.0388 | 3.07 |
| Br a | 0.2165 | 0.3909 | 0.1658 | 0.0182 | 0.0211 | 0.0299 | 0.0231 | 1.82 |
| Br a | 0.8672 | 0.6279 | 0.5187 | 0.0209 | 0.0274 | 0.0310 | 0.0265 | 2.09 |
| O a | 0.5360 | 0.5970 | 0.4839 | 0.0178 | 0.0202 | 0.0266 | 0.0215 | 1.70 |
| O a | 0.4262 | 0.4098 | 0.0667 | 0.0169 | 0.0174 | 0.0356 | 0.0233 | 1.84 |
| Pb a | 0.4436 | 0.3163 | 0.6682 | 0.0170 | 0.0196 | 0.0345 | 0.0237 | 1.87 |
| Pb a | 0.5406 | 0.4039 | 0.4779 | 0.0144 | 0.0184 | 0.0240 | 0.0189 | 1.49 |
| Pb a | 0.6989 | 0.7629 | 0.9664 | 0.0181 | 0.0224 | 0.0249 | 0.0218 | 1.72 |
| Pb a | 0.4494 | 0.6087 | 0.5888 | 0.0146 | 0.0196 | 0.0298 | 0.0214 | 1.69 |
| Pb a | 0.3319 | 0.9737 | 0.8128 | 0.0216 | 0.0252 | 0.0307 | 0.0258 | 2.04 |
| K a | 0.6218 | 0.0849 | 0.1218 | 0.0232 | 0.0376 | 0.0437 | 0.0348 | 2.75 |
| K a | 0.3293 | 0.5603 | 0.3493 | 0.0212 | 0.0267 | 0.0389 | 0.0289 | 2.28 |
| K a | 0.8804 | 0.7274 | 0.2153 | 0.0203 | 0.0314 | 0.0447 | 0.0321 | 2.54 |
| Ca a | 0.0245 | 0.1332 | 0.6871 | 0.0185 | 0.0222 | 0.0270 | 0.0225 | 1.78 |
| K a | 0.8637 | 0.4636 | 0.8509 | 0.0237 | 0.0324 | 0.0507 | 0.0356 | 2.81 |
| K a | 0.7149 | 0.9898 | 0.8335 | 0.0284 | 0.0301 | 0.0568 | 0.0384 | 3.03 |
| K a | 0.1706 | 0.8163 | 0.5002 | 0.0230 | 0.0363 | 0.0501 | 0.0365 | 2.88 |
| K a | 0.1419 | 0.2303 | 0.4711 | 0.0234 | 0.0264 | 0.0438 | 0.0312 | 2.46 |
| K a | 0.0005 | 0.4800 | 0.1150 | 0.0193 | 0.0304 | 0.0571 | 0.0356 | 2.81 |
| Br a | 0.7456 | 0.8867 | 0.1481 | 0.0212 | 0.0216 | 0.0301 | 0.0243 | 1.92 |
| Br a | 0.1151 | 0.6772 | 0.7950 | 0.0205 | 0.0270 | 0.0366 | 0.0280 | 2.21 |
| Br a | 0.9289 | 0.2426 | 0.7911 | 0.0202 | 0.0373 | 0.0537 | 0.0371 | 2.93 |
| Br a | 0.9695 | 0.9236 | 0.8901 | 0.0279 | 0.0336 | 0.0550 | 0.0388 | 3.06 |
| Br a | 0.9715 | 0.9214 | 0.3883 | 0.0269 | 0.0347 | 0.0549 | 0.0388 | 3.06 |
| Br a | 0.1706 | 0.5302 | 0.4846 | 0.0242 | 0.0253 | 0.0333 | 0.0276 | 2.18 |
| Br a | 0.8644 | 0.1611 | 0.0326 | 0.0219 | 0.0291 | 0.0529 | 0.0346 | 2.73 |
| Br a | 0.1405 | 0.9490 | 0.1637 | 0.0266 | 0.0274 | 0.0637 | 0.0392 | 3.10 |
| Br a | 0.4967 | 0.8684 | 0.4372 | 0.0250 | 0.0255 | 0.0462 | 0.0322 | 2.55 |
| Br a | 0.6038 | 0.6003 | 0.7874 | 0.0224 | 0.0299 | 0.1045 | 0.0523 | 4.13 |
| Br a | 0.7226 | 0.4011 | 0.6563 | 0.0185 | 0.0292 | 0.0327 | 0.0268 | 2.11 |
| Br a | 0.2896 | 0.2559 | 0.3352 | 0.0182 | 0.0278 | 0.0373 | 0.0278 | 2.19 |
| Br a | 0.3989 | 0.8524 | 0.6881 | 0.0187 | 0.0434 | 0.0596 | 0.0406 | 3.20 |
| Br a | 0.3761 | 0.1105 | 0.5167 | 0.0212 | 0.0286 | 0.0446 | 0.0315 | 2.48 |
| Br a | 0.2118 | 0.3772 | 0.6651 | 0.0174 | 0.0203 | 0.0275 | 0.0217 | 1.72 |
| Br a | 0.8613 | 0.6275 | 0.0146 | 0.0204 | 0.0281 | 0.0307 | 0.0264 | 2.09 |

| T (K) | Mean U of O | Mean U of Pb | Mean U of K | Mean U of Br | Mean U of Ca |
| --- | --- | --- | --- | --- | --- |
| 0 | 0.0041 | 0.0017 | 0.0049 | 0.0034 | 0.0034 |
| 100 | 0.0089 | 0.0078 | 0.0124 | 0.0115 | 0.0083 |
| 200 | 0.0153 | 0.0153 | 0.0233 | 0.0223 | 0.0153 |
| 300 | 0.0221 | 0.0228 | 0.0346 | 0.0332 | 0.0225 |
| 400 | 0.0290 | 0.0304 | 0.0459 | 0.0442 | 0.0299 |
| 600 | 0.0430 | 0.0455 | 0.0687 | 0.0662 | 0.0446 |
| 900 | 0.0642 | 0.0683 | 0.1029 | 0.0993 | 0.0667 |

### The strongest X-ray line, worked through

For 1 0 0, d = 10.0854 Å, so 2θ = 8.76° and sin θ/λ = 0.0496 per Å. Each element's sum is over its atoms in the calculated cell of 64, and holds their phases and thermal factors.

| Element | f (electrons) | Sum, real part | Imaginary part |
| --- | --- | --- | --- |
| O | 7.80 | −3.729 | 0.482 |
| Pb | 80.78 | −6.289 | 0.799 |
| K | 18.22 | 4.199 | −1.208 |
| Br | 34.30 | 1.545 | 0.653 |
| Ca | 19.10 | 0.984 | 0.153 |

Adding f times each sum gives |F| = 395.3 electrons. The line's strength is |F|² times the number of equivalent reflections, 2, times the Lorentz and polarisation factor (1 + cos²2θ)/(sin²θ·cos θ) = 339.9. Neutrons have the same form without the factor 1 + cos²2θ.

### Lines

From 2θ = 3.1° to 70°, 616 distinct reflections reach 1% of the strongest for X-rays or for neutrons. These are the 150 strongest. Reflections that overlap are listed apart.

| h k l | d (Å) | 2θ (°) | Equivalents | X-ray F (electrons) | X-ray strength (strongest = 100) | Neutron F (fm) | Neutron strength (strongest = 100) |
| --- | --- | --- | --- | --- | --- | --- | --- |
| 0 1 0 | 10.3733 | 8.52 | 2 | 65.5 | 2.9 | 18.2 | 6.8 |
| 1 0 0 | 10.0854 | 8.76 | 2 | 395.3 | 100.0 | 51.4 | 51.6 |
| 1 −1 0 | 10.0051 | 8.83 | 2 | 350.1 | 77.1 | 51.2 | 50.2 |
| 0 0 2 | 8.2893 | 10.66 | 2 | 126.4 | 6.9 | 22.5 | 6.7 |
| 1 0 −2 | 7.6196 | 11.60 | 2 | 207.4 | 15.6 | 29.3 | 9.5 |
| −1 1 2 | 6.5341 | 13.54 | 2 | 288.5 | 22.1 | 43.4 | 15.5 |
| 1 −1 2 | 6.2422 | 14.18 | 2 | 334.4 | 27.0 | 45.1 | 15.2 |
| 1 1 −2 | 5.8112 | 15.23 | 2 | 297.8 | 18.5 | 35.9 | 8.4 |
| 0 1 2 | 5.7845 | 15.31 | 2 | 522.9 | 56.5 | 74.9 | 36.1 |
| 2 −1 0 | 5.7402 | 15.42 | 2 | 418.7 | 35.7 | 50.7 | 16.3 |
| 1 0 2 | 5.6303 | 15.73 | 2 | 292.1 | 16.7 | 35.2 | 7.6 |
| 1 −2 2 | 5.1052 | 17.36 | 2 | 287.4 | 13.2 | 28.5 | 4.1 |
| 2 0 0 | 5.0427 | 17.57 | 2 | 224.2 | 7.8 | 34.6 | 5.9 |
| −2 2 2 | 4.3739 | 20.29 | 2 | 400.5 | 18.6 | 63.5 | 14.9 |
| 2 −1 2 | 4.3362 | 20.47 | 2 | 296.0 | 10.0 | 48.1 | 8.4 |
| 2 1 −2 | 4.0462 | 21.95 | 2 | 266.0 | 7.0 | 47.4 | 7.2 |
| 0 2 2 | 3.9588 | 22.44 | 2 | 70.5 | 0.5 | 47.0 | 6.7 |
| 1 2 0 | 3.9141 | 22.70 | 2 | 402.8 | 14.9 | 47.8 | 6.8 |
| −1 1 4 | 3.8936 | 22.82 | 2 | 485.9 | 21.4 | 63.2 | 11.8 |
| 1 −3 0 | 3.8905 | 22.84 | 2 | 540.6 | 26.5 | 57.8 | 9.8 |
| 2 −3 0 | 3.8304 | 23.20 | 2 | 289.7 | 7.4 | 27.3 | 2.1 |
| 2 0 2 | 3.8292 | 23.21 | 2 | 287.9 | 7.3 | 35.2 | 3.5 |
| 2 0 −4 | 3.8098 | 23.33 | 2 | 411.5 | 14.7 | 50.4 | 7.2 |
| 0 2 −4 | 3.7470 | 23.73 | 2 | 397.6 | 13.2 | 81.3 | 18.1 |
| 1 −2 4 | 3.6012 | 24.70 | 2 | 743.7 | 42.5 | 118.9 | 35.9 |
| 0 1 4 | 3.5447 | 25.10 | 2 | 134.0 | 1.3 | 62.8 | 9.7 |
| 1 2 −4 | 3.4299 | 25.96 | 2 | 816.7 | 46.2 | 123.3 | 35.0 |
| −2 3 2 | 3.3999 | 26.19 | 2 | 314.3 | 6.7 | 33.1 | 2.5 |
| −1 3 2 | 3.3045 | 26.96 | 2 | 345.7 | 7.6 | 35.2 | 2.7 |
| −2 2 4 | 3.2670 | 27.28 | 2 | 486.3 | 14.8 | 67.7 | 9.6 |
| −3 1 4 | 3.1993 | 27.86 | 2 | 432.1 | 11.1 | 55.7 | 6.3 |
| 3 −1 2 | 3.1565 | 28.25 | 2 | 220.6 | 2.8 | 55.0 | 5.9 |
| −3 3 2 | 3.1450 | 28.35 | 2 | 434.5 | 10.8 | 61.1 | 7.3 |
| 2 2 −2 | 3.1436 | 28.37 | 2 | 1302.0 | 97.3 | 226.7 | 100.0 |
| 2 1 2 | 3.1342 | 28.46 | 2 | 321.0 | 5.9 | 62.9 | 7.7 |
| 3 0 −4 | 3.1049 | 28.73 | 2 | 615.5 | 21.2 | 131.3 | 32.7 |
| 2 −1 4 | 3.0842 | 28.93 | 2 | 781.5 | 33.6 | 165.7 | 51.5 |
| 0 3 −4 | 3.0771 | 28.99 | 2 | 565.8 | 17.5 | 70.5 | 9.3 |
| 3 −3 2 | 3.0454 | 29.30 | 2 | 1008.2 | 54.4 | 203.1 | 75.5 |
| −3 2 4 | 3.0116 | 29.64 | 2 | 677.4 | 24.0 | 94.4 | 15.9 |
| 2 −4 0 | 2.9496 | 30.28 | 2 | 548.7 | 15.0 | 81.8 | 11.5 |
| 0 3 2 | 2.9322 | 30.46 | 2 | 513.4 | 13.0 | 113.5 | 21.9 |
| −4 2 2 | 2.8942 | 30.87 | 2 | 369.5 | 6.5 | 45.8 | 3.5 |
| 0 2 4 | 2.8922 | 30.89 | 2 | 861.8 | 35.5 | 170.7 | 48.3 |
| 2 −4 2 | 2.8909 | 30.91 | 2 | 651.5 | 20.3 | 145.7 | 35.2 |
| 4 −2 0 | 2.8701 | 31.14 | 2 | 681.7 | 21.8 | 136.2 | 30.3 |
| 1 −4 0 | 2.8632 | 31.21 | 2 | 508.1 | 12.1 | 121.0 | 23.8 |
| −4 1 2 | 2.8629 | 31.22 | 2 | 597.9 | 16.7 | 135.2 | 29.7 |
| 3 0 2 | 2.8339 | 31.54 | 2 | 782.4 | 28.0 | 158.1 | 39.8 |
| 3 1 0 | 2.8264 | 31.63 | 2 | 682.4 | 21.2 | 121.4 | 23.4 |
| 2 0 4 | 2.8152 | 31.76 | 2 | 255.2 | 2.9 | 62.1 | 6.1 |
| 2 0 −6 | 2.8023 | 31.91 | 2 | 701.7 | 22.0 | 174.0 | 47.2 |
| 3 −4 0 | 2.7999 | 31.94 | 2 | 572.1 | 14.6 | 78.0 | 9.5 |
| 1 3 −4 | 2.7894 | 32.06 | 2 | 448.9 | 8.9 | 41.7 | 2.7 |
| 0 0 6 | 2.7631 | 32.37 | 2 | 891.3 | 34.3 | 173.0 | 45.4 |
| −2 1 6 | 2.7068 | 33.07 | 2 | 747.2 | 23.0 | 117.1 | 20.0 |
| −1 1 6 | 2.6957 | 33.21 | 2 | 377.1 | 5.8 | 47.3 | 3.2 |
| 0 4 −2 | 2.6814 | 33.39 | 2 | 600.8 | 14.6 | 124.7 | 22.3 |
| −2 4 2 | 2.6790 | 33.42 | 2 | 576.8 | 13.4 | 78.9 | 8.9 |
| 3 −4 2 | 2.6781 | 33.43 | 2 | 440.9 | 7.8 | 78.0 | 8.7 |
| −3 3 4 | 2.6594 | 33.67 | 2 | 807.4 | 25.9 | 187.0 | 49.3 |
| 4 0 −2 | 2.6425 | 33.90 | 2 | 383.9 | 5.8 | 70.2 | 6.9 |
| −3 4 2 | 2.6280 | 34.09 | 2 | 284.1 | 3.1 | 82.0 | 9.3 |
| −4 2 4 | 2.6128 | 34.29 | 2 | 547.0 | 11.4 | 79.4 | 8.6 |
| 3 −2 4 | 2.6006 | 34.46 | 2 | 660.9 | 16.5 | 111.0 | 16.7 |
| 0 4 0 | 2.5933 | 34.56 | 2 | 319.1 | 3.8 | 81.1 | 8.8 |
| 2 −4 4 | 2.5526 | 35.13 | 2 | 435.1 | 6.9 | 67.6 | 6.0 |
| −1 4 2 | 2.5521 | 35.14 | 2 | 552.9 | 11.1 | 75.0 | 7.3 |
| 4 −3 2 | 2.5286 | 35.47 | 2 | 586.0 | 12.2 | 93.7 | 11.2 |
| 4 0 −4 | 2.5140 | 35.69 | 2 | 522.5 | 9.5 | 103.6 | 13.6 |
| 0 1 6 | 2.5127 | 35.71 | 2 | 463.7 | 7.5 | 80.4 | 8.2 |
| 3 −1 4 | 2.5042 | 35.83 | 2 | 375.5 | 4.9 | 84.0 | 8.9 |
| 4 −4 0 | 2.5013 | 35.87 | 2 | 528.4 | 9.7 | 66.2 | 5.5 |
| 1 3 2 | 2.4945 | 35.97 | 2 | 679.5 | 15.9 | 123.6 | 19.1 |
| 3 2 −2 | 2.4887 | 36.06 | 2 | 455.2 | 7.1 | 82.0 | 8.4 |
| 1 0 6 | 2.4823 | 36.16 | 2 | 407.9 | 5.7 | 67.9 | 5.7 |
| 2 3 −4 | 2.4175 | 37.16 | 2 | 214.7 | 1.5 | 69.0 | 5.6 |
| 3 1 −6 | 2.4001 | 37.44 | 2 | 517.4 | 8.4 | 112.2 | 14.6 |
| 2 −2 6 | 2.3725 | 37.89 | 2 | 309.9 | 2.9 | 96.4 | 10.6 |
| 0 3 4 | 2.3696 | 37.94 | 2 | 483.0 | 7.1 | 59.4 | 4.0 |
| 0 4 2 | 2.3100 | 38.96 | 2 | 493.2 | 7.0 | 86.3 | 8.1 |
| 2 −3 6 | 2.3079 | 38.99 | 2 | 461.0 | 6.1 | 58.0 | 3.6 |
| 5 −2 0 | 2.2845 | 39.41 | 2 | 607.2 | 10.4 | 95.5 | 9.6 |
| 4 0 2 | 2.2333 | 40.35 | 2 | 443.4 | 5.2 | 80.8 | 6.6 |
| 2 −5 4 | 2.1992 | 41.01 | 2 | 493.0 | 6.2 | 102.4 | 10.3 |
| −3 5 2 | 2.1976 | 41.04 | 2 | 535.4 | 7.4 | 105.9 | 11.0 |
| −5 1 4 | 2.1922 | 41.14 | 2 | 473.9 | 5.7 | 88.2 | 7.6 |
| 1 −5 4 | 2.1894 | 41.20 | 2 | 532.2 | 7.2 | 116.9 | 13.4 |
| −4 4 4 | 2.1869 | 41.25 | 2 | 688.0 | 12.0 | 166.8 | 27.1 |
| 5 −1 0 | 2.1853 | 41.28 | 2 | 395.8 | 4.0 | 75.4 | 5.5 |
| 1 0 −8 | 2.1615 | 41.76 | 2 | 503.1 | 6.3 | 96.1 | 8.8 |
| −5 3 4 | 2.1554 | 41.88 | 2 | 447.6 | 4.9 | 86.6 | 7.1 |
| 2 1 −8 | 2.1403 | 42.19 | 2 | 352.1 | 3.0 | 83.1 | 6.5 |
| 4 −5 2 | 2.1323 | 42.35 | 2 | 475.0 | 5.4 | 94.2 | 8.3 |
| 1 2 −8 | 2.1264 | 42.48 | 2 | 427.3 | 4.3 | 87.9 | 7.2 |
| 5 0 −2 | 2.1104 | 42.82 | 2 | 404.1 | 3.8 | 82.4 | 6.2 |
| 1 3 4 | 2.0867 | 43.33 | 2 | 422.8 | 4.1 | 81.6 | 6.0 |
| 0 5 −4 | 2.0845 | 43.37 | 2 | 437.0 | 4.3 | 89.0 | 7.1 |
| −4 3 6 | 2.0818 | 43.43 | 2 | 416.8 | 3.9 | 79.7 | 5.7 |
| 1 4 −6 | 2.0758 | 43.57 | 2 | 597.5 | 8.0 | 127.3 | 14.3 |
| 2 2 −8 | 2.0400 | 44.37 | 2 | 623.0 | 8.4 | 126.2 | 13.7 |
| 3 −1 6 | 2.0094 | 45.08 | 2 | 554.2 | 6.4 | 103.2 | 8.9 |
| 4 1 2 | 1.9906 | 45.53 | 2 | 686.9 | 9.6 | 144.5 | 17.1 |
| 1 2 6 | 1.9843 | 45.69 | 2 | 573.5 | 6.6 | 69.0 | 3.9 |
| 1 −3 8 | 1.9800 | 45.79 | 2 | 440.1 | 3.9 | 101.5 | 8.4 |
| 3 −6 0 | 1.9664 | 46.12 | 2 | 478.9 | 4.5 | 85.8 | 5.9 |
| −6 3 2 | 1.9505 | 46.52 | 2 | 346.2 | 2.3 | 93.9 | 7.0 |
| 2 −5 6 | 1.9475 | 46.60 | 2 | 476.6 | 4.4 | 95.7 | 7.2 |
| −6 2 2 | 1.9420 | 46.74 | 2 | 478.1 | 4.4 | 86.9 | 5.9 |
| 5 0 −6 | 1.9268 | 47.13 | 2 | 531.8 | 5.3 | 116.4 | 10.5 |
| 4 0 4 | 1.9146 | 47.45 | 2 | 551.4 | 5.6 | 128.3 | 12.6 |
| 6 −3 0 | 1.9134 | 47.48 | 2 | 632.8 | 7.4 | 101.4 | 7.9 |
| 3 2 −8 | 1.8930 | 48.02 | 2 | 513.8 | 4.8 | 105.2 | 8.3 |
| 0 4 −8 | 1.8735 | 48.56 | 2 | 352.4 | 2.2 | 112.2 | 9.2 |
| 1 −6 4 | 1.8581 | 48.98 | 2 | 633.2 | 6.9 | 129.6 | 12.2 |
| 5 0 2 | 1.8376 | 49.57 | 2 | 523.2 | 4.6 | 94.7 | 6.4 |
| 4 1 −8 | 1.8341 | 49.67 | 2 | 719.5 | 8.6 | 132.0 | 12.3 |
| 4 −2 6 | 1.8195 | 50.09 | 2 | 625.1 | 6.4 | 112.0 | 8.8 |
| 2 −4 8 | 1.8006 | 50.66 | 2 | 739.9 | 8.7 | 140.6 | 13.5 |
| 6 −5 0 | 1.7897 | 50.99 | 2 | 473.8 | 3.5 | 113.4 | 8.7 |
| 2 4 2 | 1.7842 | 51.15 | 2 | 733.3 | 8.4 | 178.2 | 21.4 |
| 6 0 −2 | 1.7527 | 52.14 | 2 | 529.5 | 4.2 | 130.2 | 11.1 |
| 1 1 −10 | 1.7512 | 52.19 | 2 | 455.1 | 3.1 | 97.7 | 6.2 |
| 6 0 −4 | 1.7509 | 52.20 | 2 | 418.4 | 2.6 | 103.9 | 7.0 |
| 2 4 −8 | 1.7149 | 53.38 | 2 | 490.8 | 3.4 | 103.3 | 6.7 |
| 0 1 −10 | 1.7077 | 53.63 | 2 | 464.8 | 3.0 | 113.4 | 8.0 |
| 3 1 −10 | 1.6869 | 54.34 | 2 | 463.3 | 2.9 | 96.5 | 5.7 |
| −6 6 2 | 1.6497 | 55.67 | 2 | 494.3 | 3.1 | 116.8 | 8.0 |
| −1 1 10 | 1.6480 | 55.73 | 2 | 466.3 | 2.8 | 106.9 | 6.7 |
| 3 −7 4 | 1.6470 | 55.77 | 2 | 475.6 | 2.9 | 99.8 | 5.8 |
| −3 2 10 | 1.6061 | 57.32 | 2 | 577.4 | 4.0 | 109.7 | 6.8 |
| −6 1 8 | 1.5940 | 57.80 | 2 | 438.5 | 2.3 | 138.8 | 10.7 |
| 1 −7 0 | 1.5787 | 58.41 | 2 | 510.8 | 3.0 | 143.9 | 11.3 |
| 4 4 −4 | 1.5718 | 58.69 | 2 | 665.6 | 5.1 | 151.4 | 12.4 |
| 4 −2 8 | 1.5421 | 59.93 | 2 | 396.4 | 1.7 | 103.6 | 5.6 |
| 5 −7 4 | 1.5309 | 60.42 | 2 | 491.8 | 2.6 | 121.4 | 7.6 |
| 7 −5 2 | 1.5271 | 60.59 | 2 | 437.9 | 2.0 | 106.8 | 5.9 |
| 6 −6 4 | 1.5227 | 60.78 | 2 | 521.5 | 2.9 | 126.6 | 8.2 |
| 2 6 −4 | 1.5065 | 61.50 | 2 | 506.2 | 2.6 | 104.7 | 5.5 |
| 2 6 −2 | 1.4949 | 62.03 | 2 | 526.0 | 2.8 | 142.7 | 10.1 |
| −3 5 8 | 1.4882 | 62.34 | 2 | 501.6 | 2.5 | 119.1 | 7.0 |
| 1 3 8 | 1.4827 | 62.60 | 2 | 632.7 | 4.0 | 128.5 | 8.1 |
| 6 2 −6 | 1.4640 | 63.49 | 2 | 668.2 | 4.3 | 161.2 | 12.5 |
| −5 3 10 | 1.4620 | 63.59 | 2 | 535.7 | 2.7 | 113.8 | 6.2 |
| 6 −4 6 | 1.4574 | 63.81 | 2 | 407.0 | 1.6 | 112.8 | 6.1 |
| 2 0 10 | 1.4513 | 64.11 | 2 | 516.6 | 2.5 | 125.8 | 7.5 |
| 2 −8 4 | 1.4462 | 64.37 | 2 | 401.8 | 1.5 | 114.3 | 6.2 |
| 6 −5 6 | 1.4411 | 64.62 | 2 | 556.2 | 2.9 | 123.6 | 7.2 |
| −8 2 4 | 1.4315 | 65.11 | 2 | 409.3 | 1.5 | 111.8 | 5.8 |
| −8 1 2 | 1.3753 | 68.13 | 2 | 602.1 | 3.0 | 139.3 | 8.5 |

## Limits

As a test, six supercells were drawn from the harmonic phonons' own distribution of displacements, with zero-point motion. This is the rms force that the harmonic constants miss in them, as a share of the whole, at the first of 100, 300 and 600 K where it passes 40%. The test's supercell is smaller than the phonons', and has harmonic constants of its own. A large share need not shift an element's mean frequency much.

| T (K) | All atoms of ordering F1-1 | O | K | Ca | Br | Pb |
| --- | --- | --- | --- | --- | --- | --- |
| 300 | 44% | 35% | 58% | 21% | 46% | 36% |

| T (K) | All atoms of ordering F1-40 | O | Pb | K | Br | Ca |
| --- | --- | --- | --- | --- | --- | --- |
| 300 | 38% | 27% | 33% | 43% | 42% | 59% |
| 600 | 65% | 36% | 69% | 63% | 69% | 45% |

Texture, absorption, anomalous scattering and diffuse scattering are left out. Each ordering is periodic, so lines that come only from its order would be weaker, broader or absent in a disordered sample. In ordering F1-1 44% of the rms force at 300 K isn't harmonic, so its values at that temperature and above are rough. In ordering F1-40 65% of the rms force at 600 K isn't harmonic, so its values at that temperature and above are rough. For Ca in ordering F1-40 59% of the rms force isn't harmonic at 300 K, so that element's motion is rough from there. No separate long-range electric term is added to the phonons, so the splitting of longitudinal from transverse optical modes is missing at Γ and rough near it.
